# Local structure and the atoms' vibrations: SmMgScInF11, polymorph F1

The nominal charges in SmMgScInF11 are Sm +3, Mg +2, Sc +3, In +3 and F -1.

The phonons here are calculated in the learned interatomic potential that was used for the structure search.

Total scattering and X-ray absorption fine structure see distances between atoms, blurred by vibration. Neighbours tend to move together, so the blur is less than their separate motions would give. For two atoms joined by the unit vector d, the mean square relative displacement is σ² = d·U₁·d + d·U₂·d − 2⟨(d·u₁)(d·u₂)⟩, where U is an atom's own mean square displacement and the last term is summed over all the phonons with their phases.

Polymorph F1's values are those of ordering F1-1 (C2/c, 60 atoms) alone. It stands for 100% of the weight at 300 K, which is its own and that of any other orderings that weren't calculated and are assigned to it. It is periodic, so disorder among the sites isn't included.

## Polymorph F1

The phonons are the learned potential's, from a supercell of 3360 atoms and a mesh of 10×6×4 wave vectors. Distances are those of its static structure, with no thermal expansion.

### Near contacts

Each row is a set of contacts that symmetry makes equal, in the first shell of its two elements. Two elements are listed if their shortest distance is within 1.25 times the larger of their nearest-neighbour distances. A shell ends at the widest gap in their distances that begins within 1.35 times the shortest. σ² is in Å². The last column is the share of the two atoms' separate motion at 300 K that their moving together removes.

| Pair | Length (Å) | In the primitive cell | σ² at 20 K | σ² at 100 K | σ² at 200 K | σ² at 300 K | σ² at 450 K | σ² at 600 K | Correlation |
| --- | --- | --- | --- | --- | --- | --- | --- | --- | --- |
| Mg–F | 1.893 | 4 | 0.0030 | 0.0031 | 0.0034 | 0.0039 | 0.0050 | 0.0062 | 72% |
| Mg–F | 1.945 | 4 | 0.0033 | 0.0034 | 0.0039 | 0.0047 | 0.0061 | 0.0077 | 60% |
| Mg–F | 1.984 | 4 | 0.0038 | 0.0039 | 0.0045 | 0.0055 | 0.0073 | 0.0092 | 53% |
| Mg–F | 1.984 | 4 | 0.0038 | 0.0039 | 0.0044 | 0.0054 | 0.0071 | 0.0090 | 54% |
| Mg–F | 2.003 | 4 | 0.0041 | 0.0042 | 0.0049 | 0.0061 | 0.0081 | 0.0104 | 51% |
| Mg–F | 2.142 | 4 | 0.0062 | 0.0071 | 0.0101 | 0.0137 | 0.0196 | 0.0256 | 25% |
| Sc–F | 1.970 | 4 | 0.0024 | 0.0025 | 0.0027 | 0.0031 | 0.0039 | 0.0049 | 74% |
| Sc–F | 1.977 | 4 | 0.0026 | 0.0026 | 0.0028 | 0.0033 | 0.0042 | 0.0052 | 75% |
| Sc–F | 2.057 | 4 | 0.0029 | 0.0030 | 0.0033 | 0.0040 | 0.0053 | 0.0067 | 62% |
| Sc–F | 2.071 | 4 | 0.0030 | 0.0030 | 0.0034 | 0.0041 | 0.0055 | 0.0069 | 60% |
| Sc–F | 2.129 | 4 | 0.0036 | 0.0038 | 0.0047 | 0.0061 | 0.0083 | 0.0107 | 56% |
| Sc–F | 2.137 | 4 | 0.0036 | 0.0038 | 0.0046 | 0.0058 | 0.0080 | 0.0103 | 49% |
| Sc–F | 2.180 | 4 | 0.0040 | 0.0044 | 0.0056 | 0.0073 | 0.0102 | 0.0133 | 43% |
| In–F | 2.012 | 4 | 0.0020 | 0.0020 | 0.0022 | 0.0025 | 0.0032 | 0.0040 | 77% |
| In–F | 2.044 | 4 | 0.0022 | 0.0022 | 0.0025 | 0.0029 | 0.0038 | 0.0048 | 73% |
| In–F | 2.101 | 4 | 0.0025 | 0.0026 | 0.0031 | 0.0038 | 0.0051 | 0.0065 | 67% |
| In–F | 2.163 | 4 | 0.0030 | 0.0032 | 0.0040 | 0.0051 | 0.0070 | 0.0091 | 58% |
| In–F | 2.194 | 4 | 0.0035 | 0.0037 | 0.0048 | 0.0063 | 0.0088 | 0.0115 | 54% |
| In–F | 2.204 | 4 | 0.0036 | 0.0039 | 0.0052 | 0.0069 | 0.0098 | 0.0127 | 51% |
| In–F | 2.211 | 4 | 0.0033 | 0.0037 | 0.0048 | 0.0064 | 0.0089 | 0.0116 | 48% |
| Sm–F | 2.202 | 4 | 0.0023 | 0.0024 | 0.0028 | 0.0034 | 0.0045 | 0.0058 | 68% |
| Sm–F | 2.253 | 4 | 0.0027 | 0.0028 | 0.0034 | 0.0043 | 0.0058 | 0.0074 | 67% |
| Sm–F | 2.257 | 4 | 0.0025 | 0.0027 | 0.0033 | 0.0042 | 0.0057 | 0.0072 | 65% |
| Sm–F | 2.308 | 4 | 0.0029 | 0.0031 | 0.0038 | 0.0048 | 0.0066 | 0.0085 | 60% |
| Sm–F | 2.335 | 4 | 0.0030 | 0.0032 | 0.0041 | 0.0053 | 0.0074 | 0.0095 | 54% |
| Sm–F | 2.384 | 4 | 0.0034 | 0.0036 | 0.0047 | 0.0062 | 0.0086 | 0.0112 | 53% |
| Sm–F | 2.443 | 4 | 0.0036 | 0.0039 | 0.0052 | 0.0070 | 0.0098 | 0.0128 | 43% |
| Sm–F | 2.524 | 4 | 0.0041 | 0.0051 | 0.0076 | 0.0105 | 0.0152 | 0.0199 | 27% |

Where a shell is narrow, a measurement sees its thermal σ² and the static variance of its lengths added together. By kind, and split at any gap of over 0.2 Å, these are:

| Pair | Contacts in the primitive cell | Mean length (Å) | Static variance (Å²) | Thermal σ² at 20 K (Å²) | At 300 K | Range of lengths (Å) | Range of σ² at 300 K |
| --- | --- | --- | --- | --- | --- | --- | --- |
| Mg–F | 24 | 1.992 | 0.0058 | 0.0040 | 0.0065 | 1.893 to 2.142 | 0.0039 to 0.0137 |
| Sc–F | 28 | 2.074 | 0.0055 | 0.0031 | 0.0048 | 1.970 to 2.180 | 0.0031 to 0.0073 |
| In–F | 28 | 2.133 | 0.0056 | 0.0029 | 0.0049 | 2.012 to 2.211 | 0.0025 to 0.0069 |
| Sm–F | 32 | 2.338 | 0.0101 | 0.0031 | 0.0057 | 2.202 to 2.524 | 0.0034 to 0.0105 |

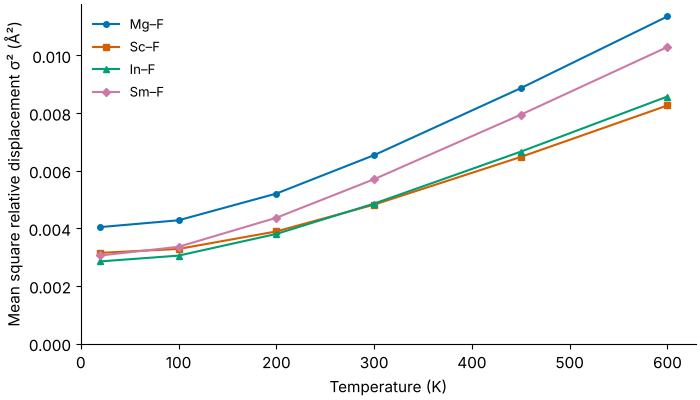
The mean σ² of each kind of near contact in F1. A stiff bond has a small value that rises slowly.

### Pair distribution

Every pair within 13.5 Å adds a Gaussian of variance σ² at its distance. With ρᵢⱼ(r) the pairs of two elements per Å and per atom, each counted from both of its atoms, ρ the atoms per Å³ and w an element's weight, G(r) = Σ wᵢ·wⱼ·ρᵢⱼ(r)/(⟨w⟩²·r) − 4πr·ρ. Here ρ = 1/12.910. For X-rays w is taken as the atomic number, and for neutrons it is the natural element's scattering length in pymatgen's table. At 300 K, in 1/Å²:

| r (Å) | X-rays | neutrons |
| --- | --- | --- |
| 1.20 | −1.17 | −1.17 |
| 1.30 | −1.27 | −1.27 |
| 1.40 | −1.36 | −1.36 |
| 1.50 | −1.46 | −1.46 |
| 1.60 | −1.56 | −1.56 |
| 1.70 | −1.65 | −1.65 |
| 1.80 | −1.64 | −1.49 |
| 1.90 | −0.85 | 0.51 |
| 2.00 | 1.55 | 3.62 |
| 2.10 | 2.06 | 2.93 |
| 2.20 | 3.09 | 0.87 |
| 2.30 | 1.99 | −1.10 |
| 2.40 | 0.26 | −0.94 |
| 2.50 | −0.52 | 0.22 |
| 2.60 | −1.18 | 0.52 |
| 2.70 | −1.50 | 0.72 |
| 2.80 | −1.60 | 0.88 |
| 2.90 | −1.71 | 0.77 |
| 3.00 | −1.90 | 0.36 |
| 3.10 | −2.15 | −0.26 |
| 3.20 | −2.42 | −1.00 |
| 3.30 | −2.57 | −1.62 |
| 3.40 | −2.19 | −1.76 |
| 3.50 | −0.80 | −1.21 |
| 3.60 | −0.01 | −0.94 |
| 3.70 | 1.69 | −0.45 |
| 3.80 | 2.32 | −0.01 |
| 3.90 | 1.39 | 0.49 |
| 4.00 | 1.15 | 0.88 |
| 4.10 | 0.32 | 0.50 |
| 4.20 | 1.68 | 0.12 |
| 4.30 | 4.07 | 0.31 |
| 4.40 | 1.24 | 0.67 |
| 4.50 | 0.63 | 1.05 |
| 4.60 | 0.43 | 1.32 |
| 4.70 | 0.20 | 1.00 |
| 4.80 | −0.10 | 0.38 |
| 4.90 | −0.64 | −0.11 |
| 5.00 | −1.05 | −0.43 |
| 5.10 | −0.71 | −0.47 |
| 5.20 | −0.13 | −0.53 |
| 5.30 | −0.81 | −0.86 |
| 5.40 | −1.54 | −0.88 |
| 5.50 | 0.21 | −0.42 |
| 5.60 | 2.35 | 0.26 |
| 5.70 | 2.12 | 0.94 |
| 5.80 | 0.38 | 1.03 |
| 5.90 | −0.68 | 0.57 |
| 6.00 | −1.16 | 0.04 |
| 6.10 | −1.53 | −0.38 |
| 6.20 | −1.48 | −0.76 |
| 6.30 | −1.30 | −0.92 |
| 6.40 | −1.33 | −0.90 |
| 6.50 | −0.96 | −0.46 |
| 6.60 | 0.41 | 0.59 |
| 6.70 | 1.61 | 1.39 |
| 6.80 | 1.15 | 0.82 |
| 6.90 | 0.75 | 0.17 |
| 7.00 | 0.57 | −0.13 |
| 7.10 | 0.01 | −0.43 |
| 7.20 | −0.72 | −0.48 |
| 7.30 | −0.28 | −0.04 |
| 7.40 | 0.60 | 0.33 |
| 7.50 | 0.39 | 0.14 |
| 7.60 | −0.22 | −0.26 |
| 7.70 | −0.22 | −0.24 |
| 7.80 | 0.42 | 0.29 |
| 7.90 | 0.92 | 0.52 |
| 8.00 | 0.43 | 0.12 |

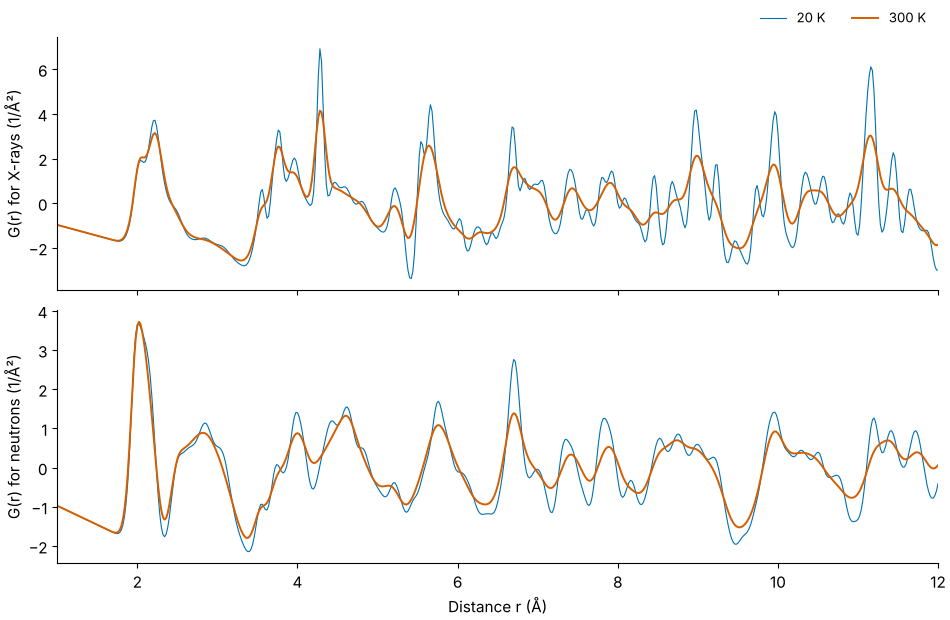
The reduced pair distribution function of F1 at 20 and 300 K, weighted for X-rays and for neutrons. The peaks' widths come from harmonic vibration alone, with no instrument's blur.

### Kinetic energies and isotopes

An atom's kinetic energy K is half of its share of every mode's energy, and its mean force constant is its mass times its mean square angular frequency. K exceeds the classical 3kT/2 by an amount that, when hot, goes as the force constant over the mass, so among one element's sites the stiffest draws the heavy isotopes most. Modes too soft to count elsewhere are given their classical energy here. For a nominal isotope one unit heavier than the element's mean mass m, whether or not it has one, ln β = (K/kT − 3/2)/(m + 1), to first order in the mass. For the first site below at 300 K that is (45.658/25.852 − 1.5)/(19.00 + 1) = 13.31×10⁻³. Between two phases at equilibrium the difference of their 1000 ln β is the vibrational part of the fractionation, per thousand. In the heaviest elements the nucleus's size matters more.

| Element | Atoms | Nearest neighbour (Å) | K at 20 K (meV) | K at 300 K | K at 600 K | Force constant (N/m) | 1000 ln β at 300 K | At 600 K |
| --- | --- | --- | --- | --- | --- | --- | --- | --- |
| F | 4 | 2.044 | 24.826 | 45.658 | 81.203 | 112 | 13.31 | 3.53 |
| F | 4 | 2.129 | 26.928 | 45.720 | 81.171 | 110 | 13.43 | 3.50 |
| F | 4 | 1.984 | 29.167 | 46.728 | 81.714 | 127 | 15.38 | 4.02 |
| F | 4 | 2.137 | 29.830 | 47.087 | 81.903 | 133 | 16.07 | 4.20 |
| F | 4 | 1.945 | 26.284 | 46.644 | 81.771 | 130 | 15.22 | 4.08 |
| F | 4 | 2.142 | 27.383 | 45.960 | 81.303 | 115 | 13.89 | 3.62 |
| F | 4 | 1.977 | 28.687 | 47.134 | 81.965 | 135 | 16.16 | 4.26 |
| F | 4 | 1.984 | 28.823 | 46.793 | 81.765 | 129 | 15.50 | 4.07 |
| F | 4 | 2.003 | 29.146 | 46.668 | 81.678 | 126 | 15.26 | 3.99 |
| F | 4 | 2.101 | 25.331 | 45.758 | 81.246 | 113 | 13.50 | 3.57 |
| F | 4 | 1.893 | 28.532 | 47.582 | 82.276 | 146 | 17.03 | 4.56 |
| Mg | 2 | 1.945 | 29.268 | 46.813 | 81.762 | 165 | 12.28 | 3.21 |
| Mg | 2 | 1.893 | 34.137 | 49.324 | 83.133 | 219 | 16.12 | 4.26 |
| Sc | 4 | 1.970 | 29.742 | 47.402 | 82.105 | 331 | 7.26 | 1.91 |
| In | 4 | 2.012 | 17.493 | 42.203 | 79.331 | 327 | 1.14 | 0.30 |
| Sm | 4 | 2.202 | 14.043 | 41.012 | 78.702 | 276 | 0.57 | 0.15 |

## Limits

As a test, six supercells were drawn from the harmonic phonons' own distribution of displacements, with zero-point motion. This is the rms force that the harmonic constants miss in them, as a share of the whole, at the first of 100, 300 and 600 K where it passes 40%. The test's supercell is smaller than the phonons', and has harmonic constants of its own. A large share need not shift an element's mean frequency much.

| T (K) | All atoms of F1 | F | Mg | Sc | In | Sm |
| --- | --- | --- | --- | --- | --- | --- |
| 600 | 37% | 36% | 46% | 32% | 38% | 35% |

The motion is harmonic, so the peaks are symmetric. These values have no error bar of their own. For Mg in F1 46% of the rms force isn't harmonic at 600 K, so that element's motion is rough from there. No separate long-range electric term is added to the phonons, so the splitting of longitudinal from transverse optical modes is missing at Γ and rough near it. Neutrons are strongly absorbed by natural In and Sm, and that absorption is left out.
